# The statistical mechanics of AlAg10B5Se6S8

The nominal charges in AlAg10B5Se6S8 are Al +3, Ag +1, B +3, Se -2 and S -2. This works out the orderings within each of its polymorphs, which polymorph is lowest at each temperature, and whether it would split into other compounds. These energies come from a learned interatomic potential, not from DFT, and are for static structures at zero pressure. Heights are in meV per atom above the lowest state that the search found. A structure is given by its space group, its conventional cell in Å and degrees, and one atom of each site, with its Wyckoff position and fractional coordinates. Wave vectors and meshes refer to the primitive cell that was calculated, which isn't always the one printed. An atom's neighbours are those within 1.2 times the distance of its nearest, with each distance scaled by the two atoms' covalent radii, and any within the sum of those radii.

## Exchanges

The energy in eV to exchange two atoms and relax, from the cheapest to the dearest exchange tried:
In S1, in a cell of 30 atoms: B with Al, 0.72 to 1.50; B with Ag, 0.71 to 3.60; Al with Ag, 0.75 to 1.78; S with Se, 0.28 to 0.46.
In S13, in a cell of 60 atoms: B with Al, 0.81 to 1.34; B with Ag, 1.57 to 4.20; Al with Ag, 0.82 to 2.27; S with Se, 0.10 to 0.40.
In S26, in a cell of 60 atoms: B with Al, 0.85 to 1.77; B with Ag, 1.06 to 3.26; Al with Ag, 0.79 to 1.78; S with Se, 0.03 to 0.51.
In S4244, in a cell of 60 atoms: B with Al, -0.64 to 0.79; B with Ag, -0.67 to 3.66; Al with Ag, -0.24 to 2.29; S with Se, -0.22 to 0.37.

## Framework F1

Framework F1 was taken from state S1. In its cell of 30 atoms, B and Al share sites and S and Se share sites, which gives 18018 arrangements. With the shared sites taken as alike it has space group P1, and 1 symmetry operations map the cell on itself. 1820 distinct ones were relaxed. A lattice cluster expansion proposed most of them, by importance sampling, but every energy is the potential's own. In 507 the atoms left the framework as they relaxed.

The lowest ordering of F1:
P1; a 7.419, b 8.230, c 10.656, α 68.0, β 82.1, γ 76.8
Al 0.401 0.278 0.519
Ag 0.512 0.942 0.280
Ag 0.384 0.801 0.575
Ag 0.581 0.210 0.011
Ag 0.471 0.763 0.073
Ag 0.962 0.166 0.797
Ag 0.885 0.050 0.468
Ag 0.692 0.429 0.126
Ag 0.795 0.424 0.480
Ag 0.292 0.872 0.826
Ag 0.733 0.906 0.758
B 0.104 0.088 0.111
B 0.197 0.714 0.330
B 0.003 0.493 0.964
B 0.765 0.604 0.753
B 0.954 0.765 0.115
Se 0.576 0.196 0.341
Se 0.318 0.091 0.968
Se 0.606 0.240 0.686
Se 0.546 0.565 0.885
Se 0.161 0.101 0.590
Se 0.736 0.668 0.243
S 0.976 0.729 0.943
S 0.000 0.471 0.800
S 0.280 0.574 0.494
S 0.734 0.743 0.581
S 0.176 0.625 0.203
S 0.049 0.322 0.125
S 0.153 0.952 0.299
S 0.904 0.022 0.059
Al has 4 Se/S at 2.33–2.42 Å; Ag has 2 to 4 Se/S at 2.54–2.95 Å; B has 3 or 4 Se/S at 1.78–2.07 Å; Ag–Ag contacts of 2.75 Å.
Volume 19.55 Å³/atom. Energy 0.0 meV/atom.

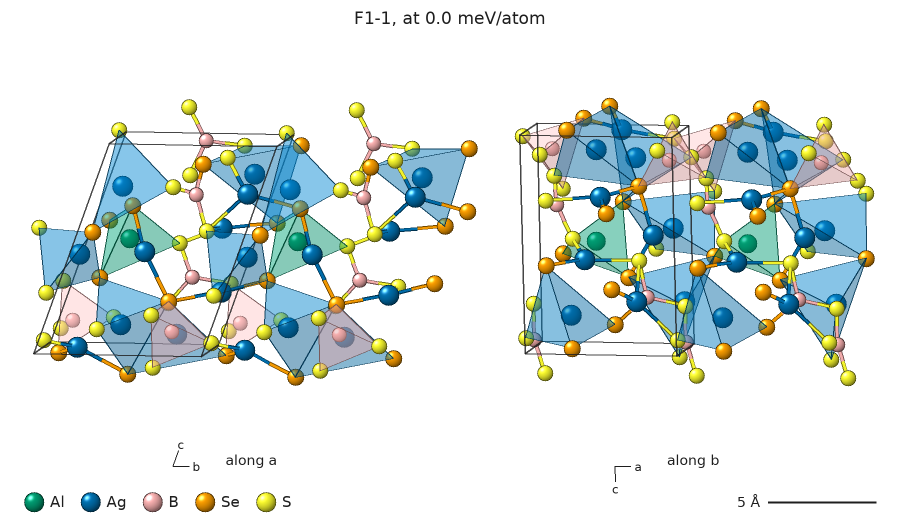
F1-1, at 0.0 meV/atom, seen along a (left) and along b (right), with its conventional cell outlined. Polyhedra are drawn round Al, Ag and B where four to nine neighbours enclose it.

The special quasirandom structure of F1, relaxed:
P1; a 7.440, b 8.591, c 10.457, α 70.4, β 88.7, γ 73.9
Al 0.877 0.787 0.108
Ag 0.396 0.768 0.283
Ag 0.623 0.622 0.529
Ag 0.399 0.676 0.044
Ag 0.525 0.089 0.105
Ag 0.875 0.011 0.792
Ag 0.197 0.604 0.498
Ag 0.320 0.353 0.222
Ag 0.143 0.112 0.550
Ag 0.746 0.370 0.790
Ag 0.410 0.209 0.824
B 0.588 0.269 0.495
B 0.791 0.993 0.335
B 0.022 0.500 0.953
B 0.262 0.651 0.758
B 0.060 0.107 0.093
Se 0.566 0.464 0.305
Se 0.609 0.890 0.955
Se 0.452 0.476 0.899
Se 0.658 0.020 0.488
Se 0.804 0.182 0.171
Se 0.876 0.746 0.350
S 0.060 0.295 0.925
S 0.354 0.291 0.577
S 0.012 0.683 0.792
S 0.804 0.282 0.588
S 0.318 0.792 0.601
S 0.242 0.071 0.234
S 0.981 0.509 0.120
S 0.093 0.921 0.021
Al has 4 Se/S at 2.24–2.43 Å; Ag has 2 to 4 Se/S at 2.41–3.17 Å (uncounted ones from 3.20); B has 3 or 4 Se/S at 1.78–2.10 Å.
Volume 20.10 Å³/atom. Energy +49.4 meV/atom.

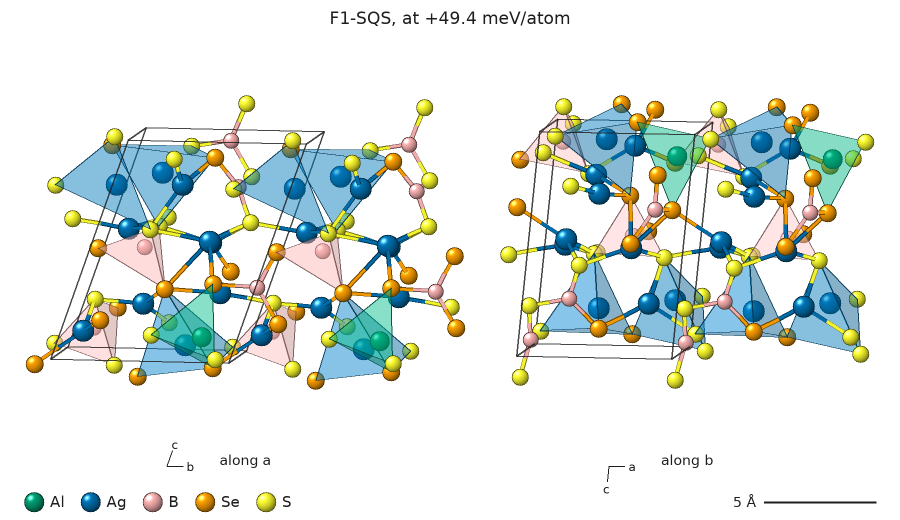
F1-SQS, at +49.4 meV/atom, seen along a (left) and along b (right), with its conventional cell outlined. Polyhedra are drawn round Al, Ag and B where four to nine neighbours enclose it.

## Framework F2

Framework F2 was taken from state S13. In its cell of 60 atoms, B and Al share sites and S and Se share sites, which gives 2007835830 arrangements. With the shared sites taken as alike it has space group P1, and 1 symmetry operations map the cell on itself. 1432 distinct ones were relaxed. A lattice cluster expansion proposed most of them, by importance sampling, but every energy is the potential's own. In 142 the atoms left the framework as they relaxed.

At 900 K, kT = 0.07756 eV. For F2, the 10 largest terms g exp(−ΔE/kT), with ΔE in eV for the cell of 60 atoms above its lowest ordering, and g the number of arrangements that an ordering stands for:
1 × exp(−0.0000/0.07756) = 1
3.302 × exp(−0.1555/0.07756) = 0.4448
1 × exp(−0.0721/0.07756) = 0.3946
1 × exp(−0.0785/0.07756) = 0.3632
1 × exp(−0.0849/0.07756) = 0.3346
10.32 × exp(−0.2692/0.07756) = 0.3211
1 × exp(−0.0889/0.07756) = 0.3177
1 × exp(−0.0948/0.07756) = 0.2945
1 × exp(−0.0965/0.07756) = 0.288
1 × exp(−0.0991/0.07756) = 0.2786
The other 1422 orderings add 21.2.
Z = 25.24, so F = −kT ln Z = -0.2504 eV for the cell, or -4.17 meV/atom. The mean ΔE is 0.3671 eV, so S = ln Z + ⟨ΔE⟩/kT = 3.228 + 4.734 = 7.962 k for the cell, against ln 2007835830 = 21.421 k for a random arrangement.

The lowest ordering of F2:
P1; a 8.212, b 12.242, c 12.723, α 106.2, β 99.9, γ 101.1
Al 0.314 0.072 0.545
Al 0.773 0.580 0.017
Ag 0.705 0.908 0.593
Ag 0.790 0.126 0.507
Ag 0.056 0.179 0.346
Ag 0.499 0.731 0.677
Ag 0.942 0.916 0.090
Ag 0.406 0.835 0.376
Ag 0.001 0.788 0.697
Ag 0.948 0.833 0.320
Ag 0.469 0.220 0.384
Ag 0.872 0.537 0.737
Ag 0.188 0.417 0.096
Ag 0.237 0.618 0.004
Ag 0.145 0.747 0.492
Ag 0.919 0.261 0.154
Ag 0.464 0.406 0.586
Ag 0.620 0.242 0.966
Ag 0.536 0.295 0.186
Ag 0.418 0.350 0.827
Ag 0.090 0.784 0.927
Ag 0.798 0.320 0.807
B 0.817 0.008 0.876
B 0.051 0.078 0.729
B 0.033 0.486 0.495
B 0.668 0.004 0.232
B 0.707 0.580 0.444
B 0.317 0.511 0.369
B 0.540 0.580 0.220
B 0.523 0.991 0.004
B 0.155 0.508 0.724
B 0.203 0.088 0.954
Se 0.396 0.915 0.595
Se 0.786 0.830 0.827
Se 0.216 0.015 0.347
Se 0.732 0.180 0.283
Se 0.572 0.228 0.606
Se 0.837 0.755 0.485
Se 0.874 0.413 0.033
Se 0.270 0.333 0.287
Se 0.622 0.545 0.830
Se 0.239 0.681 0.769
Se 0.028 0.730 0.112
Se 0.325 0.264 0.985
S 0.325 0.010 0.041
S 0.621 0.908 0.086
S 0.097 0.136 0.619
S 0.691 0.936 0.339
S 0.192 0.011 0.800
S 0.595 0.031 0.891
S 0.850 0.091 0.766
S 0.501 0.570 0.499
S 0.823 0.489 0.519
S 0.144 0.412 0.580
S 0.549 0.619 0.095
S 0.119 0.437 0.826
S 0.694 0.517 0.286
S 0.099 0.536 0.386
S 0.352 0.605 0.271
S 0.995 0.084 0.009
Al has 4 Se/S at 2.30–2.40 Å; Ag has 3 or 4 Se/S at 2.45–3.08 Å (uncounted ones from 3.08); B has 3 or 4 Se/S at 1.78–2.09 Å.
Volume 19.51 Å³/atom. Energy +1.7 meV/atom.

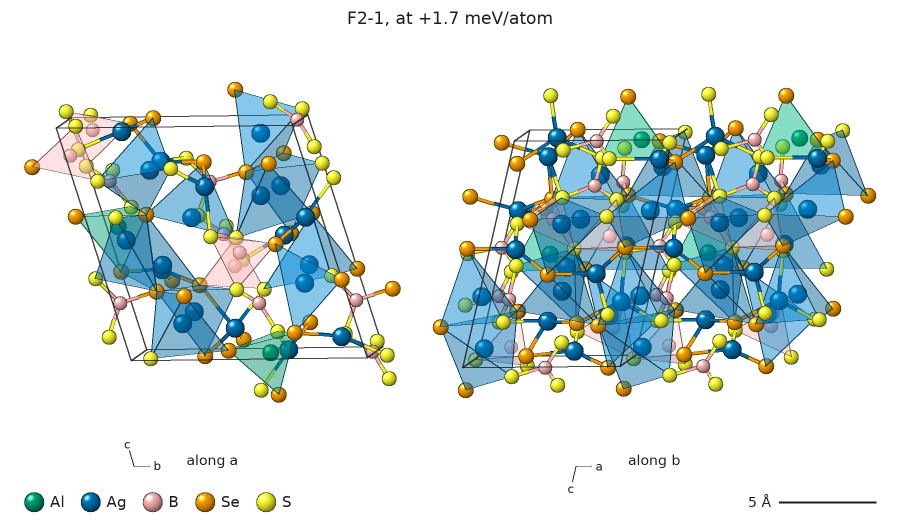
F2-1, at +1.7 meV/atom, seen along a (left) and along b (right), with its conventional cell outlined. Polyhedra are drawn round Al, Ag and B where four to nine neighbours enclose it.

The special quasirandom structure of F2, relaxed:
P1; a 8.284, b 11.849, c 13.439, α 109.4, β 99.4, γ 103.3
Al 0.355 0.073 0.560
Al 0.062 0.514 0.508
Ag 0.690 0.923 0.578
Ag 0.827 0.155 0.527
Ag 0.082 0.176 0.340
Ag 0.508 0.749 0.663
Ag 0.908 0.892 0.064
Ag 0.420 0.844 0.370
Ag 0.974 0.770 0.717
Ag 0.984 0.867 0.278
Ag 0.503 0.228 0.380
Ag 0.815 0.509 0.722
Ag 0.170 0.441 0.081
Ag 0.300 0.683 0.041
Ag 0.108 0.748 0.436
Ag 0.930 0.285 0.158
Ag 0.465 0.392 0.587
Ag 0.615 0.259 0.983
Ag 0.531 0.286 0.191
Ag 0.385 0.335 0.832
Ag 0.028 0.724 0.907
Ag 0.780 0.310 0.816
B 0.810 0.001 0.880
B 0.058 0.068 0.752
B 0.688 0.019 0.238
B 0.689 0.583 0.452
B 0.793 0.571 0.026
B 0.309 0.498 0.347
B 0.568 0.579 0.228
B 0.495 0.989 0.008
B 0.166 0.515 0.707
B 0.192 0.091 0.969
Se 0.757 0.810 0.830
Se 0.587 0.891 0.086
Se 0.134 0.140 0.650
Se 0.734 0.948 0.349
Se 0.854 0.764 0.521
Se 0.572 0.025 0.890
Se 0.771 0.460 0.511
Se 0.644 0.535 0.869
Se 0.138 0.365 0.572
Se 0.587 0.601 0.095
Se 0.127 0.498 0.839
Se 0.322 0.277 0.003
S 0.310 0.016 0.052
S 0.382 0.896 0.572
S 0.268 0.039 0.382
S 0.756 0.186 0.274
S 0.603 0.228 0.620
S 0.183 0.998 0.821
S 0.856 0.084 0.780
S 0.473 0.569 0.484
S 0.869 0.429 0.026
S 0.273 0.322 0.274
S 0.201 0.661 0.681
S 0.996 0.717 0.096
S 0.706 0.523 0.303
S 0.087 0.518 0.350
S 0.372 0.604 0.264
S 0.981 0.085 0.015
Al has 4 Se/S at 2.19–2.49 Å; Ag has 3 to 5 Se/S at 2.39–3.29 Å (uncounted ones from 3.09); B has 3 or 4 Se/S at 1.78–2.12 Å.
Volume 19.48 Å³/atom. Energy +63.4 meV/atom.

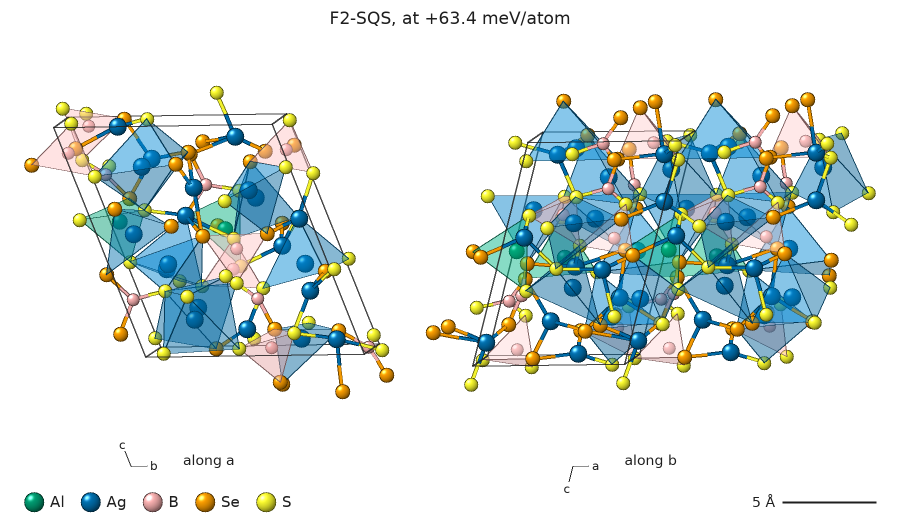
F2-SQS, at +63.4 meV/atom, seen along a (left) and along b (right), with its conventional cell outlined. Polyhedra are drawn round Al, Ag and B where four to nine neighbours enclose it.

## Framework F3

Framework F3 was taken from state S26. In its cell of 60 atoms, B and Al share sites and S and Se share sites, which gives 2007835830 arrangements. With the shared sites taken as alike it has space group P1, and 2 symmetry operations map the cell on itself. 1372 distinct ones were relaxed. A lattice cluster expansion proposed most of them, by importance sampling, but every energy is the potential's own. In 47 the atoms left the framework as they relaxed.

The lowest ordering of F3:
P1; a 7.172, b 8.189, c 10.893, α 68.3, β 87.9, γ 77.7
Al 0.594 0.230 0.531
Ag 0.484 0.778 0.328
Ag 0.626 0.663 0.614
Ag 0.603 0.839 0.845
Ag 0.408 0.712 0.095
Ag 0.011 0.055 0.823
Ag 0.094 0.446 0.468
Ag 0.439 0.338 0.157
Ag 0.139 0.052 0.508
Ag 0.664 0.264 0.867
Ag 0.240 0.351 0.772
B 0.881 0.808 0.140
B 0.806 0.972 0.352
B 0.998 0.544 0.001
B 0.238 0.644 0.783
B 0.046 0.124 0.139
Se 0.414 0.470 0.353
Se 0.629 0.951 0.037
Se 0.361 0.104 0.678
Se 0.467 0.545 0.909
Se 0.818 0.335 0.626
Se 0.260 0.086 0.275
S 0.037 0.331 0.976
S 0.002 0.729 0.841
S 0.757 0.957 0.520
S 0.264 0.679 0.613
S 0.809 0.181 0.219
S 0.939 0.561 0.155
S 0.855 0.760 0.328
S 0.083 0.930 0.074
Al has 4 Se/S at 2.33–2.40 Å; Ag has 3 or 4 Se/S at 2.56–3.23 Å (uncounted ones from 2.99); B has 3 or 4 Se/S at 1.76–2.06 Å.
Volume 19.33 Å³/atom. Energy +2.1 meV/atom.

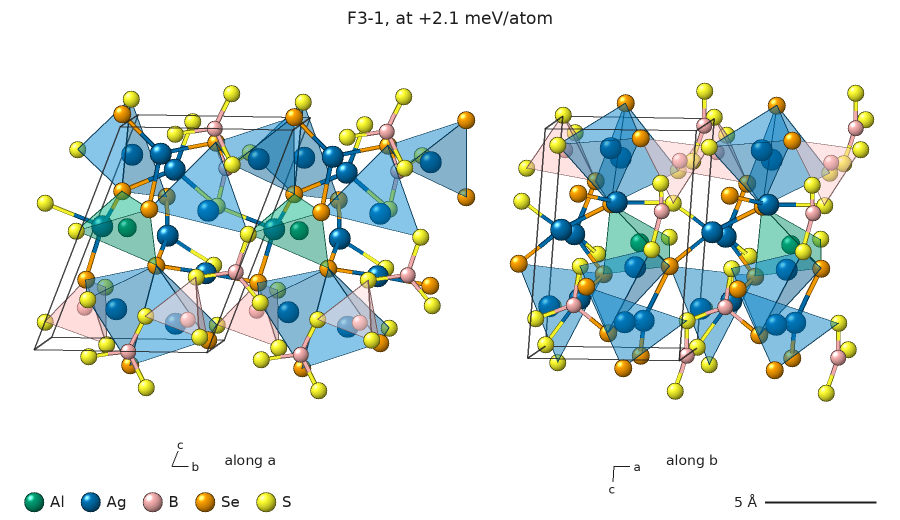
F3-1, at +2.1 meV/atom, seen along a (left) and along b (right), with its conventional cell outlined. Polyhedra are drawn round Al, Ag and B where four to nine neighbours enclose it.

The special quasirandom structure of F3, relaxed:
P1; a 9.678, b 10.703, c 12.590, α 68.9, β 80.3, γ 76.2
Al 0.272 0.959 0.211
Al 0.418 0.514 0.824
Ag 0.654 0.404 0.228
Ag 0.821 0.780 0.034
Ag 0.346 0.818 0.802
Ag 0.832 0.149 0.346
Ag 0.571 0.824 0.578
Ag 0.591 0.471 0.469
Ag 0.903 0.172 0.552
Ag 0.788 0.482 0.619
Ag 0.621 0.058 0.107
Ag 0.611 0.774 0.288
Ag 0.180 0.308 0.711
Ag 0.217 0.596 0.570
Ag 0.922 0.845 0.391
Ag 0.322 0.048 0.870
Ag 0.043 0.818 0.132
Ag 0.073 0.442 0.904
Ag 0.281 0.270 0.072
Ag 0.250 0.477 0.166
Ag 0.273 0.862 0.560
Ag 0.053 0.746 0.807
B 0.931 0.524 0.343
B 0.958 0.134 0.100
B 0.722 0.363 0.944
B 0.455 0.776 0.140
B 0.894 0.129 0.849
B 0.473 0.148 0.578
B 0.231 0.338 0.441
B 0.729 0.989 0.743
B 0.898 0.787 0.661
B 0.413 0.131 0.345
Se 0.287 0.721 0.248
Se 0.868 0.342 0.044
Se 0.576 0.078 0.451
Se 0.334 0.313 0.857
Se 0.308 0.048 0.664
Se 0.997 0.924 0.542
Se 0.467 0.610 0.618
Se 0.975 0.593 0.696
Se 0.473 0.275 0.193
Se 0.693 0.215 0.900
Se 0.610 0.164 0.679
Se 0.046 0.060 0.967
S 0.403 0.951 0.345
S 0.824 0.376 0.380
S 0.837 0.018 0.202
S 0.806 0.654 0.410
S 0.435 0.961 0.056
S 0.606 0.524 0.905
S 0.992 0.585 0.184
S 0.618 0.662 0.131
S 0.950 0.251 0.706
S 0.222 0.202 0.394
S 0.096 0.136 0.192
S 0.866 0.958 0.839
S 0.252 0.625 0.926
S 0.717 0.827 0.730
S 0.088 0.480 0.441
S 0.380 0.337 0.517
Al has 4 Se/S at 2.20–2.43 Å; Ag has 2 to 5 Se/S at 2.37–3.12 Å (uncounted ones from 3.01); B has 3 or 4 Se/S at 1.76–2.09 Å.
Volume 19.61 Å³/atom. Energy +51.1 meV/atom.

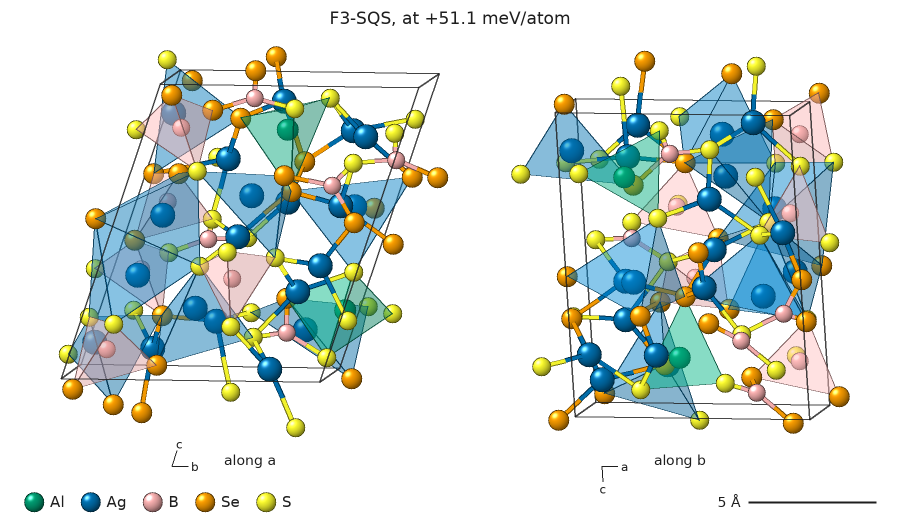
F3-SQS, at +51.1 meV/atom, seen along a (left) and along b (right), with its conventional cell outlined. Polyhedra are drawn round Al, Ag and B where four to nine neighbours enclose it.

## Framework F4

Framework F4 was taken from state S4244. In its cell of 60 atoms, B and Al share sites, which gives 66 arrangements. With the shared sites taken as alike it has space group P1, and 1 symmetry operations map the cell on itself. Symmetry leaves 66 distinct ones, and all were relaxed. In 37 the atoms left the framework as they relaxed.

At 300 K, kT = 0.02585 eV. For F4, the 10 largest terms g exp(−ΔE/kT), with ΔE in eV for the cell of 60 atoms above its lowest ordering, and g the number of arrangements that an ordering stands for:
1 × exp(−0.0000/0.02585) = 1
1 × exp(−0.2332/0.02585) = 0.0001208
1 × exp(−0.4535/0.02585) = 2.404e-08
1 × exp(−0.6865/0.02585) = 2.931e-12
1 × exp(−0.7321/0.02585) = 5.034e-13
1 × exp(−0.8685/0.02585) = 2.569e-15
1 × exp(−0.9657/0.02585) = 5.983e-17
1 × exp(−1.0221/0.02585) = 6.753e-18
1 × exp(−1.1290/0.02585) = 1.08e-19
1 × exp(−1.1969/0.02585) = 7.804e-21
The other 56 orderings add 0.
Z = 1, so F = −kT ln Z = 0.0000 eV for the cell, or 0.00 meV/atom. The mean ΔE is 0.0000 eV, so S = ln Z + ⟨ΔE⟩/kT = 0.000 + 0.001 = 0.001 k for the cell, against ln 66 = 4.190 k for a random arrangement.

At 900 K, kT = 0.07756 eV. For F4, the 10 largest terms g exp(−ΔE/kT), with ΔE in eV for the cell of 60 atoms above its lowest ordering, and g the number of arrangements that an ordering stands for:
1 × exp(−0.0000/0.07756) = 1
1 × exp(−0.2332/0.07756) = 0.04943
1 × exp(−0.4535/0.07756) = 0.002886
1 × exp(−0.6865/0.07756) = 0.0001431
1 × exp(−0.7321/0.07756) = 7.955e-05
1 × exp(−0.8685/0.07756) = 1.37e-05
1 × exp(−0.9657/0.07756) = 3.911e-06
1 × exp(−1.0221/0.07756) = 1.89e-06
1 × exp(−1.1290/0.07756) = 4.762e-07
1 × exp(−1.1969/0.07756) = 1.983e-07
The other 56 orderings add 3.151e-07.
Z = 1.053, so F = −kT ln Z = -0.0040 eV for the cell, or -0.07 meV/atom. The mean ΔE is 0.0124 eV, so S = ln Z + ⟨ΔE⟩/kT = 0.051 + 0.159 = 0.211 k for the cell, against ln 66 = 4.190 k for a random arrangement.

For F4 against temperature: the mean energy and the free energy of the arrangements (meV/atom above the lowest state, without vibrations), their entropy and heat capacity (k per atom), the lowest ordering's share, and the Warren–Cowley parameters of nearest shared sites (B-Al), which are negative where unlike neighbours are commoner than by chance. Where the atoms' sizes differ much, that shell can miss the longer bonds, and since the parameters are normalised by the overall composition they can then pass their usual bounds. An ordering's symmetry copies count as arrangements here. A random arrangement's entropy is 0.070 k per atom.
100 K: E +107.8, F +107.8, S 0.000, C 0.000, lowest 100%, α -1.40; 100% has left the framework
200 K: E +107.8, F +107.8, S 0.000, C 0.000, lowest 100%, α -1.40; 100% has left the framework
300 K: E +107.8, F +107.8, S 0.000, C 0.000, lowest 100%, α -1.40; 100% has left the framework
450 K: E +107.8, F +107.8, S 0.000, C 0.001, lowest 100%, α -1.40; 100% has left the framework
600 K: E +107.8, F +107.8, S 0.001, C 0.004, lowest 99%, α -1.39; 100% has left the framework
750 K: E +107.9, F +107.7, S 0.002, C 0.006, lowest 97%, α -1.37; 100% has left the framework
900 K: E +108.0, F +107.7, S 0.004, C 0.009, lowest 95%, α -1.34; 100% has left the framework
1050 K: E +108.1, F +107.6, S 0.005, C 0.010, lowest 92%, α -1.31; 100% has left the framework
1200 K: E +108.2, F +107.6, S 0.006, C 0.012, lowest 89%, α -1.27; 100% has left the framework
1500 K: E +108.6, F +107.4, S 0.010, C 0.016, lowest 83%, α -1.19; 100% has left the framework
1800 K: E +109.1, F +107.1, S 0.013, C 0.019, lowest 77%, α -1.11; 100% has left the framework

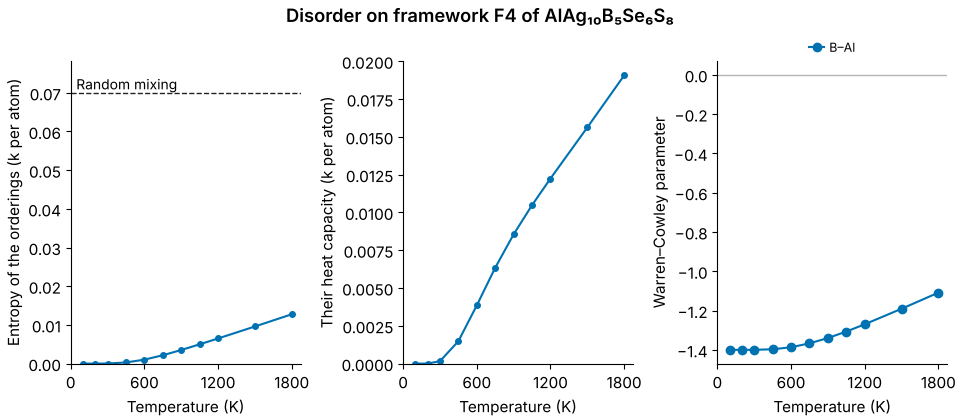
The orderings of framework F4 in equilibrium, without vibrations. Their entropy is 0.000 k per atom at 300 K and 0.004 at 900 K, against 0.070 for random mixing. A negative Warren–Cowley parameter means that unlike neighbours are commoner than by chance; up to 100% of the weight is on orderings that left the framework.

The lowest ordering of F4:
P1; a 4.080, b 17.896, c 18.070, α 73.8, β 85.7, γ 89.9
Al 0.820 0.757 0.016
Al 0.187 0.531 0.297
Ag 0.184 0.875 0.880
Ag 0.471 0.985 0.031
Ag 0.028 0.781 0.337
Ag 0.502 0.554 0.863
Ag 0.986 0.431 0.882
Ag 0.664 0.444 0.134
Ag 0.831 0.275 0.134
Ag 0.201 0.693 0.682
Ag 0.235 0.829 0.141
Ag 0.464 0.385 0.008
Ag 0.507 0.953 0.472
Ag 0.274 0.168 0.745
Ag 0.343 0.502 0.506
Ag 0.986 0.074 0.923
Ag 0.334 0.593 0.009
Ag 0.825 0.039 0.322
Ag 0.278 0.883 0.687
Ag 0.379 0.157 0.349
Ag 0.232 0.351 0.627
Ag 0.455 0.152 0.516
B 0.310 0.192 0.981
B 0.486 0.448 0.722
B 0.203 0.037 0.736
B 0.075 0.788 0.559
B 0.204 0.342 0.434
B 0.305 0.340 0.268
B 0.607 0.918 0.299
B 0.733 0.756 0.821
B 0.578 0.669 0.272
B 0.646 0.274 0.808
Se 0.120 0.267 0.533
Se 0.917 0.891 0.013
Se 0.058 0.045 0.643
Se 0.851 0.082 0.440
Se 0.776 0.984 0.209
Se 0.202 0.526 0.746
Se 0.068 0.284 0.996
Se 0.007 0.445 0.419
Se 0.303 0.697 0.081
Se 0.108 0.696 0.539
Se 0.824 0.505 0.991
Se 0.692 0.454 0.620
S 0.461 0.855 0.384
S 0.965 0.719 0.908
S 0.530 0.369 0.814
S 0.657 0.686 0.769
S 0.670 0.859 0.787
S 0.321 0.263 0.220
S 0.150 0.437 0.223
S 0.209 0.101 0.049
S 0.267 0.638 0.351
S 0.585 0.190 0.895
S 0.364 0.027 0.823
S 0.696 0.769 0.226
S 0.026 0.881 0.566
S 0.706 0.583 0.235
S 0.461 0.308 0.363
S 0.791 0.252 0.721
Al has 4 or 5 Se/S at 2.27–2.46 Å; Ag has 2 to 5 Se/S at 2.43–3.23 Å (uncounted ones from 2.97); B has 2 or 3 Se/S at 1.70–1.97 Å.
Volume 21.05 Å³/atom. Energy +107.8 meV/atom.

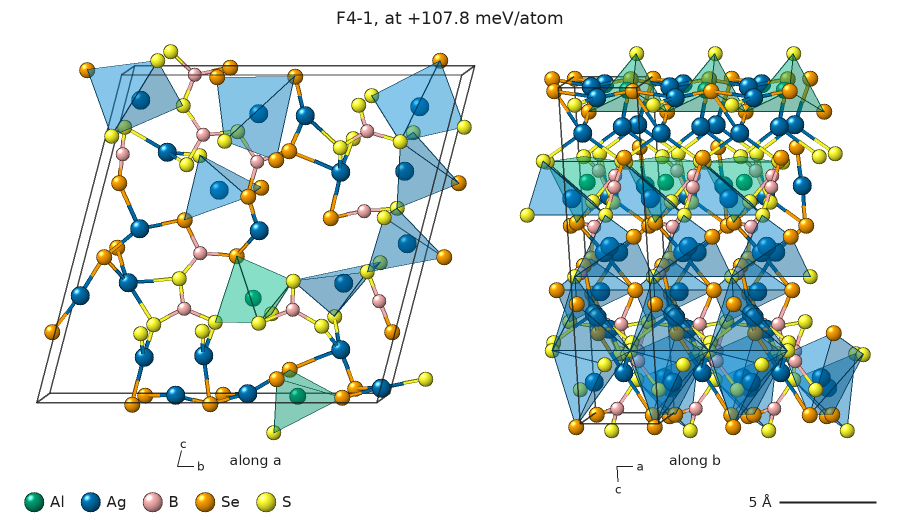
F4-1, at +107.8 meV/atom, seen along a (left) and along b (right), with its conventional cell outlined. Polyhedra are drawn round Al and Ag where four to nine neighbours enclose it.

The special quasirandom structure of F4, relaxed:
P1; a 4.060, b 18.084, c 18.114, α 76.1, β 83.7, γ 89.9
Al 0.250 0.543 0.275
Al 0.017 0.439 0.647
Ag 0.179 0.107 0.116
Ag 0.461 0.989 0.951
Ag 0.426 0.149 0.769
Ag 0.307 0.444 0.105
Ag 0.781 0.591 0.100
Ag 0.959 0.585 0.865
Ag 0.972 0.766 0.847
Ag 0.677 0.336 0.310
Ag 0.504 0.153 0.932
Ag 0.406 0.588 0.979
Ag 0.849 0.056 0.523
Ag 0.000 0.845 0.229
Ag 0.605 0.455 0.477
Ag 0.909 0.920 0.065
Ag 0.741 0.418 0.895
Ag 0.380 0.982 0.666
Ag 0.791 0.131 0.319
Ag 0.910 0.862 0.654
Ag 0.683 0.643 0.368
Ag 0.827 0.868 0.494
B 0.372 0.794 0.996
B 0.077 0.965 0.279
B 0.638 0.239 0.437
B 0.795 0.708 0.569
B 0.649 0.681 0.733
B 0.889 0.072 0.713
B 0.517 0.283 0.028
B 0.394 0.252 0.188
B 0.952 0.306 0.746
B 0.442 0.734 0.178
Se 0.627 0.737 0.479
Se 0.981 0.065 0.005
Se 0.790 0.974 0.360
Se 0.267 0.946 0.544
Se 0.064 0.006 0.792
Se 0.769 0.486 0.237
Se 0.093 0.708 0.985
Se 0.541 0.509 0.599
Se 0.312 0.295 0.943
Se 0.851 0.324 0.447
Se 0.840 0.485 0.002
Se 0.156 0.548 0.402
S 0.735 0.128 0.637
S 0.742 0.272 0.104
S 0.261 0.646 0.173
S 0.239 0.332 0.220
S 0.299 0.153 0.227
S 0.558 0.773 0.752
S 0.489 0.589 0.783
S 0.487 0.867 0.914
S 0.995 0.316 0.644
S 0.477 0.813 0.089
S 0.327 0.963 0.199
S 0.912 0.212 0.813
S 0.478 0.152 0.439
S 0.005 0.395 0.775
S 0.988 0.676 0.650
S 0.546 0.755 0.265
Al has 4 Se/S at 2.24–2.45 Å; Ag has 2 to 5 Se/S at 2.39–3.03 Å (uncounted ones from 2.92); B has 2 or 3 Se/S at 1.68–1.98 Å.
Volume 21.38 Å³/atom. Energy +129.8 meV/atom.

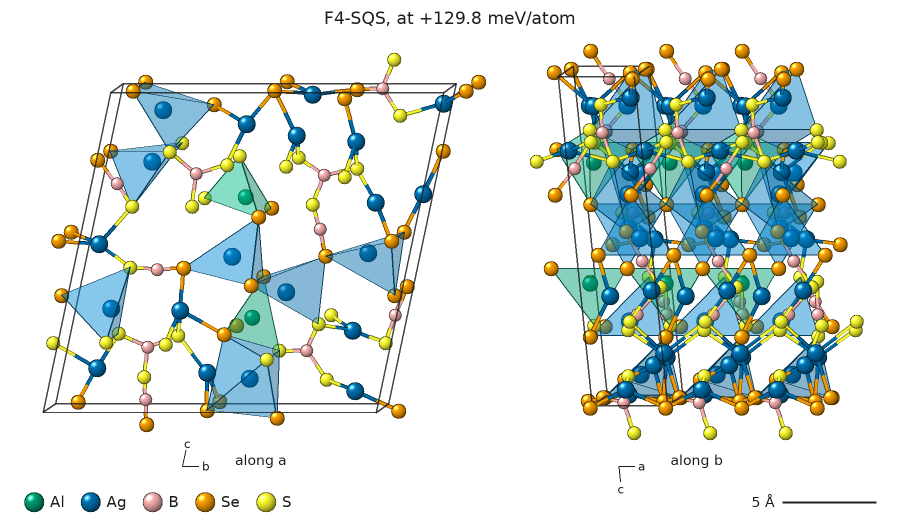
F4-SQS, at +129.8 meV/atom, seen along a (left) and along b (right), with its conventional cell outlined. Polyhedra are drawn round Al and Ag where four to nine neighbours enclose it.

## Competing phases

167 phases of these elements were relaxed in the same potential. They are known or predicted structures, some with an element swapped. The lowest mixture of them with the composition AlAg10B5Se6S8, by shares of the atoms, with formation energies in eV per atom:
0.4500 of Ag2Se (P212121), -0.1224
0.1000 of AlAgSe2 (I-42d), -0.7698
0.0333 of AlAgS2 (I-42d), -0.9409
0.4167 of B2S3 (P21/c), -0.5132
The mixture's formation energy is -0.3772 and that of the lowest state of AlAg10B5Se6S8 is -0.3162 eV per atom, so the crystal lies 61.0 meV/atom above the mixture at 0 K, without zero-point energy. At 0 K in this potential, AlAg10B5Se6S8 is unstable against decomposition into Ag2Se, AlAgSe2, AlAgS2 and B2S3. A competing phase that the list lacks would raise that height.

Other phases, with the space group that each started in, its formation energy in eV per atom and its height in meV per atom above that mixture's plane, which isn't unique, as the mixture has fewer phases than elements:
Se (P3121) 0.000, 0
BS2 (P21/c) -0.484, 0
AlAgS2 (Pna21) -0.938, +2
Al2Ag2Se3S (C2) -0.809, +3
Al2Ag2SeS3 (C2) -0.895, +4
AlAgSeS (Cc) -0.851, +4
AlAg9Se6 (P213) -0.277, +7
BS2 (P21/c) -0.472, +12
Ag2Se (P212121) -0.105, +17
AgSe (Pnma) -0.075, +17
Se (P21/c) 0.020, +20
AgSe2 (Pa-3) -0.041, +20
Ag8BSe6 (Pmn21) -0.128, +21
BS (C2/m) -0.533, +23
AgSe2 (Pnnm) -0.034, +27
BS (C2/m) -0.529, +27
Ag5Se3 (P-1) -0.085, +30
Ag2Se (Pnma) -0.089, +33
B6SeS5 (Cm) -0.487, +40
Al2S3 (I41/amd) -1.322, +41
AgBS2 (R3c) -0.362, +47
AgBS2 (I-42d) -0.362, +48
BSe2 (P21/c) -0.204, +52
Ag2Se (P21/m) -0.070, +53
Al5AgS8 (F-43m) -1.189, +54
Al2S3 (P61) -1.309, +54
Al2S3 (Cc) -1.309, +55
AlAgS2 (P3m1) -0.877, +64
AgBSe2 (I-42d) -0.171, +68
Al2S3 (R-3c) -1.293, +70
AgSe (Cmcm) -0.016, +76
Al2SeS2 (I41md) -1.216, +80
Al5AgSe8 (C2) -0.966, +81
Al5AgSe8 (P-42m) -0.964, +83
AgSe (C2/m) -0.005, +87
AgBS2 (C2/c) -0.322, +88
Ag3BS3 (C2/c) -0.244, +91
AgSe (P63/mmc) 0.002, +94
Al2Se3 (Pnma) -1.062, +96
BSe (C2/m) -0.289, +96
Ag3Se2 (P-421m) -0.013, +97
Al2Se3 (Cc) -1.055, +103
Ag6Se2S (C2/c) -0.055, +105
Al2Se3 (Imm2) -1.052, +107
Al5AgSe8 (F-43m) -0.938, +109
Ag7Se3S (Cm) -0.038, +110
BSe (R-3m) -0.273, +112
Al11S16 (P-4m2) -1.268, +114
Ag9BS6 (P1) -0.164, +115
Al2Se5 (C2/m) -0.712, +116
Al2Se3 (P21/c) -1.040, +118
AlAg9S6 (P1) -0.292, +120
AlAg9S6 (P1) -0.292, +121
Al7S10 (R32) -1.269, +124
Ag4SeS (P1) -0.055, +125
Ag5Se (Cmmm) -0.027, +126
Ag4B9Se9 (P1) -0.215, +133
B2Se3 (P21/c) -0.174, +134
Ag7Se2S2 (Cm) -0.043, +136
Al2Se2S (I41md) -1.086, +140
Al5S8 (F-43m) -1.181, +143
Ag8BS6 (Pna21) -0.143, +144
Se2S (C2) 0.032, +146
Al7Se10 (R32) -1.036, +157
Ag8Se (I4/mmm) -0.006, +158
Ag2S (Cmcm) -0.073, +163
Ag2S (P21/c) -0.073, +163
Ag2S (Cm) -0.073, +163
Ag2S (Cmc21) -0.073, +163
Al5Se8 (F-43m) -0.943, +170
AgSeS (P2/m) -0.002, +173
Ag7SeS3 (Cm) -0.028, +182
Ag (Fm-3m) 0.000, +184
Ag (P63/mmc) 0.001, +185
Ag (P63/mmc) 0.004, +188
SeS (P1) 0.038, +209
Ag7S4 (Pnma) -0.017, +224
AgS (Pnma) -0.006, +257
B7S3 (C2/m) -0.377, +264
SeS2 (P1) 0.039, +267
AgS (Cmcm) 0.024, +287
AgS2 (Pa-3) 0.002, +291
AgS (P63/mmc) 0.031, +294
AgS2 (Pnnm) 0.007, +296
SeS7 (P1) 0.019, +318
AgS2 (C2/m) 0.047, +336
S (Fddd) 0.000, +342
S (P2/c) 0.002, +344
S (P21) 0.003, +345
S (P212121) 0.007, +349
B6S (R-3m) -0.284, +425
AlAg8 (I4/mmm) -0.018, +467
AlAg7 (Fm-3m) -0.023, +499
Al2Ag13 (P-1) -0.024, +521
AlS (P63/mmc) -1.079, +540
AlAg6 (C2/m) -0.025, +546
AlS (R-3m) -1.072, +547
AlSe (P63/mmc) -0.886, +562
AlSe (R3m) -0.886, +562
AlSe (P63mc) -0.886, +562
AlSe (P-6m2) -0.886, +562
AlAg5 (Pmmn) -0.030, +606
B13S (R3m) -0.118, +621
B13Se (R3m) -0.059, +656
Al3Ag13 (Amm2) -0.029, +663
AlAg4 (P213) -0.059, +667
AlAg4 (R-3m) -0.010, +716
B12S (R3m) 0.002, +739
Al2Ag7 (P-3m1) -0.023, +763
B (R-3m) 0.000, +770
B (Pnnm) 0.027, +796
AlAg3 (R3) -0.058, +804
AlAg3 (Pmmn) -0.047, +815
B (R-3m) 0.051, +820
AlAg3 (P63/mmc) -0.041, +821
Al3Ag8 (R-3c) -0.048, +875
Al5Ag13 (Pm) -0.052, +885
B (P42/nnm) 0.135, +905
Al2Ag5 (C2/c) -0.047, +911
Al3B28 (P1) -0.036, +940
Al3Ag7 (C2/m) -0.043, +954
AlAg2 (P-62m) -0.065, +1023
AlAg2 (Cmcm) -0.057, +1031
AlAg2 (Pnnm) -0.052, +1036
Al3Ag5 (C2/m) -0.033, +1168
Al3Ag4 (Immm) -0.043, +1303
Al4Ag5 (P-1) -0.031, +1358
Al23B50 (P-1) -0.068, +1372
Al5Ag6 (Cm) -0.012, +1404
AlB2 (P6/mmm) -0.065, +1414
AlAg (Pmmn) -0.047, +1492
AlAg (Pmmn) -0.043, +1496
AlAg (R-3m) -0.027, +1513
AlAg (P-6m2) -0.027, +1513
Al6Ag5 (C2/m) -0.013, +1650
Al5Ag4 (P-1) -0.001, +1690
Al4Ag3 (R-3m) -0.028, +1705
Al7Ag5 (Amm2) 0.000, +1766
Al3Ag2 (Immm) -0.007, +1804
Al5Ag3 (Cm) -0.018, +1860
Al7Ag4 (C2/m) -0.007, +1902
Al2Ag (P-3m1) -0.029, +1963
Al2Ag (Fm-3m) 0.028, +2019
Al7Ag3 (P-1) 0.009, +2091
Al5Ag2 (R-3m) -0.013, +2107
Al3Ag (Pmmn) -0.010, +2208
Al7Ag2 (P-31m) 0.010, +2303
Al4Ag (R-3m) -0.006, +2347
Al5Ag (P-3m1) -0.005, +2439
Al6Ag (R-3m) -0.004, +2504
Al7Ag (R-3m) -0.003, +2553
Al13Ag2 (P-1) 0.023, +2557
Al8Ag (I4/mmm) 0.024, +2618
Al (Fm-3m) 0.000, +2896
Al (P63/mmc) 0.014, +2910
Al (P63/mmc) 0.035, +2930
Al (Im-3m) 0.105, +3001

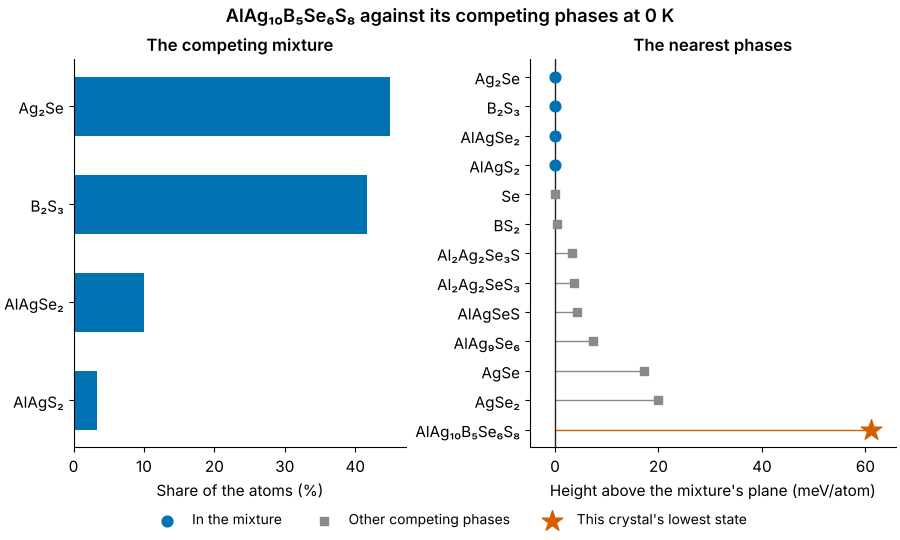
At 0 K the lowest state of AlAg10B5Se6S8 lies 61.0 meV/atom above the lowest mixture of the competing phases that were tried, which by shares of the atoms is 45% Ag2Se, 42% B2S3, 10% AlAgSe2 and 3.3% AlAgS2. On the right, the lowest form of each nearby phase is set against a plane through the mixture's energies. With fewer phases than elements that plane isn't unique, so the other phases' heights depend on its choice.

## The polymorphs against temperature

A polymorph is one ordered structure, or one framework with all its orderings, and states of nearly the same structure count as one. Its free energy is its static energy, with the free energy of its own orderings if it has any, plus harmonic vibrations, which for a framework are interpolated between those of up to three orderings. The symmetry copies of a framework's lowest ordering don't count as entropy in it, though some may remain where its symmetry wasn't found. Polymorphs don't mix: at each temperature the crystal takes the one of lowest free energy. The harmonic estimate flatters floppy frameworks, above all when hot, and knows nothing of melting. Orderings are worked out for only a few frameworks at most, so any other polymorph has no entropy of mixing, and its free energy is an upper bound.

The polymorphs in order of free energy at 300 K, with the space group (at a tolerance of its own, so it can differ from the other tables') and the volume in Å³/atom of the lowest state, and the energy in meV per atom above the products: static, and then the free energy at 100, 300, 600 and 900 K:
F1, P1, 19.55: +61.0; +60.6, +61.9, +64.4, +66.8 (orderings of one framework)
F3, P1, 19.33: +63.1; +62.4, +63.0, +63.7, +64.3 (orderings of one framework)
F2, P1, 19.51: +62.7; +62.3, +63.5, +64.7, +65.0 (orderings of one framework)
S61, P1, 19.46: +64.2; +63.6, +64.6, +66.1, +67.5
S49, P1, 19.61: +63.8; +63.5, +64.8, +66.8, +68.8
S124, P1, 19.49: +65.7; +64.7, +65.0, +65.4, +65.7
S149, P1, 19.35: +66.2; +65.4, +66.1, +67.0, +67.8
S232, P1, 19.51: +67.3; +66.2, +66.3, +66.5, +66.6
S198, P1, 19.55: +67.0; +66.2, +66.8, +67.6, +68.3
S276, P1, 19.37: +67.9; +67.2, +68.0, +69.1, +70.1
S150, P1, 19.31: +66.2; +66.1, +68.2, +71.4, +74.4
S295, P1, 19.61: +68.2; +67.7, +69.0, +71.0, +72.9
S218, P1, 19.50: +67.2; +66.7, +69.6, +73.9, +77.3
S235, P1, 19.61: +67.3; +67.1, +70.2, +75.0, +79.5
S472, P1, 19.56: +71.0; +70.3, +71.0, +72.0, +73.0

Would AlAg10B5Se6S8 split into other compounds? At each temperature in K, its lowest polymorph, that polymorph's free energy in meV per atom above the products', so that it splits where this is positive, and the reaction:
0 (static): S1, +61.0; 4 AlAg10B5Se6S8 → 18 Ag2Se + 3 AlAgSe2 + AlAgS2 + 10 B2S3
100: F1, +60.6; 4 AlAg10B5Se6S8 → 3 AlAgSe2 + 18 Ag2Se + 10 B2S3 + AlAgS2
200: F1, +61.2; 4 AlAg10B5Se6S8 → 3 AlAgSe2 + 18 Ag2Se + 10 B2S3 + AlAgS2
300: F1, +61.9; 4 AlAg10B5Se6S8 → 3 AlAgSe2 + 18 Ag2Se + 10 B2S3 + AlAgS2
450: F1, +63.0; 4 AlAg10B5Se6S8 → 3 AlAgSe2 + 18 Ag2Se + 10 B2S3 + AlAgS2
600: F3, +63.7; 4 AlAg10B5Se6S8 → 3 AlAgSe2 + 18 Ag2Se + 10 B2S3 + AlAgS2
750: F3, +64.1; 4 AlAg10B5Se6S8 → 3 AlAgSe2 + 18 Ag2Se + 10 B2S3 + AlAgS2
900: F3, +64.3; 4 AlAg10B5Se6S8 → 3 AlAgSe2 + 18 Ag2Se + 10 B2S3 + AlAgS2

In this potential, at 100, 200, 300, 450, 600, 750 and 900 K AlAg10B5Se6S8 is unstable, and would split into Ag2Se, AlAgS2, AlAgSe2 and B2S3. The products are the lowest mixture of the competing phases at each temperature, as ordered harmonic solids or ideal gases at 1 bar. There are no liquids, so a temperature at which a gas appears is rough. They form no solid solutions, which flatters a hot crystal. Nothing here says how fast it would split.

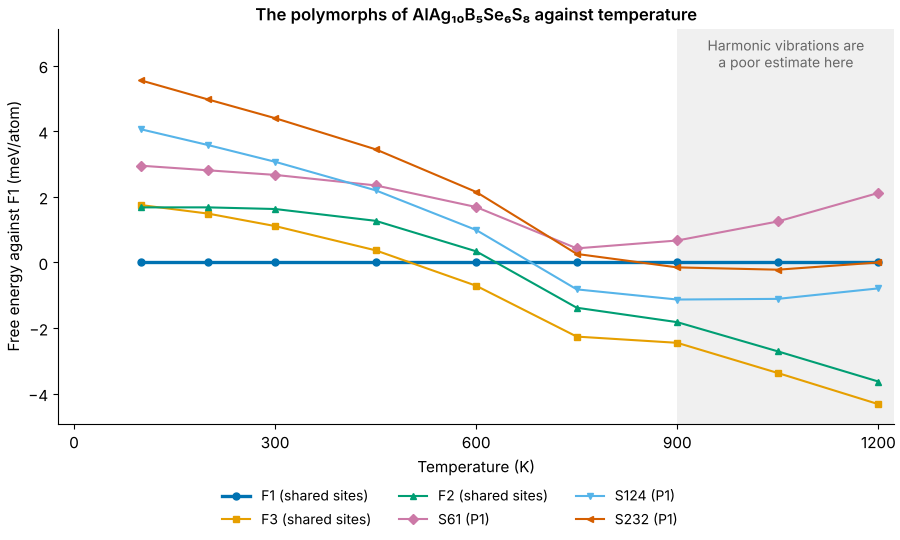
The free energies of the 6 polymorphs that come nearest to the lowest at some temperature up to 900 K, each with harmonic vibrations and any orderings of its own. The lowest is F1 from 100 to 450 K and F3 from 600 to 900 K. The next is F3 at 300 K, 1.1 meV/atom higher, and F2 at 900 K, 0.6 meV/atom higher.

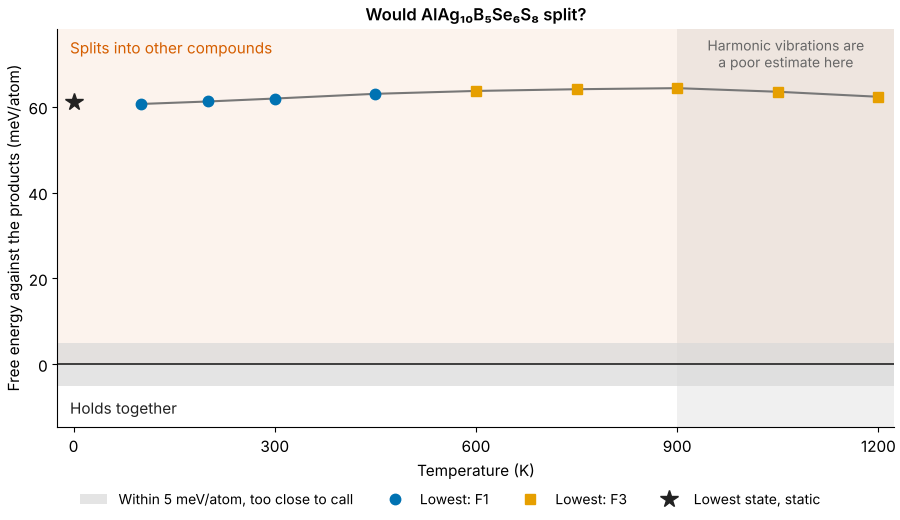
The free energy of the lowest polymorph against the lowest products at each temperature, in the learned potential with harmonic vibrations on both sides. It lies at +61.9 meV/atom at 300 K and +64.3 at 900 K. The products are Ag2Se, AlAgS2, AlAgSe2 and B2S3 at 300 K, and the same at 900 K. They form no solid solutions, and nothing is allowed to melt.
